# Photoelasticity: Lu3B8Sb5O24, polymorph S11

The nominal charges in Lu3B8Sb5O24 are Lu +3, B +3, Sb +3 and O -2.

The modes are from r²SCAN+rVV10, and the response to a field from r²SCAN, in our DFT code.

A strain changes the refractive indices. The photoelastic tensor p is the slope of the inverse of ε∞ against the strain.

The relaxed cell was strained in each of the six ways, in both senses, with the atoms held at their fractional places. The stress in GPa, positive in tension, and the forces in eV/Å are from r²SCAN+rVV10 on a mesh of 4×4×4 k-points. ε∞ is from r²SCAN on a mesh of 3×3×3. Shears are engineering strains, and tensors are listed as xx, yy, zz, yz, xz and xy. Our DFT code returned:

```
strain xx +1%
stress 2.6335 0.9462 1.0758 -0.2189 -0.2207 -0.3164
ε∞ 3.794241 3.781494 3.860700 -0.036116 -0.064063 -0.125857
B1 0.02500 -0.03182 0.08494
B2 -0.00494 0.00572 0.02200
B3 0.00190 -0.01129 0.00029
B4 0.08777 -0.09658 0.06365
B5 0.02586 -0.07241 0.05484
B6 0.01323 -0.01565 0.01695
B7 0.00404 -0.02961 0.08344
B8 0.00506 -0.06531 0.00072
O1 -0.09940 -0.01939 0.05746
O2 -0.11231 -0.01304 0.00554
O3 0.17021 -0.08442 -0.09701
O4 0.22792 -0.09310 -0.13656
O5 -0.08082 0.05227 0.01188
O6 0.04223 0.04197 0.01985
O7 -0.29824 0.18064 0.00985
O8 -0.00457 0.00324 -0.00698
O9 -0.02206 -0.04093 -0.00722
O10 -0.01974 -0.00713 -0.02960
O11 -0.23013 0.12178 0.00527
O12 -0.05058 -0.01820 -0.00857
O13 -0.06031 -0.02167 0.04679
O14 0.09097 -0.04278 0.04437
O15 0.18635 -0.07689 -0.09557
O16 0.21731 -0.05312 -0.09544
O17 -0.18698 0.14102 0.04606
O18 0.01387 0.02353 0.00582
O19 0.08054 0.03535 0.02057
O20 -0.01508 -0.00090 -0.02045
O21 -0.22008 0.15666 0.02451
O22 -0.01778 0.02634 0.08573
O23 -0.01858 -0.01516 -0.00029
O24 -0.03066 -0.02354 -0.00798
Sb1 0.08181 0.09444 -0.11652
Sb2 0.20077 -0.00100 -0.01364
Sb3 0.10653 -0.09715 0.03627
Sb4 0.14192 0.01317 -0.05139
Sb5 -0.21635 0.00724 -0.01054
Lu1 -0.02204 0.01341 0.00076
Lu2 -0.04275 0.02299 -0.01026
Lu3 0.03009 -0.00867 -0.03952

strain xx -1%
stress -2.8070 -1.0015 -1.1468 0.2405 0.2270 0.3426
ε∞ 3.783895 3.792534 3.875710 -0.038268 -0.065102 -0.123224
B1 -0.03359 0.03976 -0.10029
B2 0.00594 -0.00402 -0.01815
B3 -0.00373 0.00842 0.00636
B4 -0.08951 0.10583 -0.07300
B5 -0.02837 0.07668 -0.05946
B6 -0.01103 0.00817 -0.01041
B7 -0.00707 0.03464 -0.09333
B8 -0.00479 0.06422 -0.00667
O1 0.10074 0.02556 -0.06714
O2 0.12689 0.02066 -0.01322
O3 -0.17745 0.09109 0.10425
O4 -0.23785 0.09994 0.14547
O5 0.09306 -0.06377 -0.00662
O6 -0.04254 -0.04630 -0.02392
O7 0.31731 -0.19625 -0.00901
O8 0.00348 -0.00014 0.00846
O9 0.02260 0.04039 0.00737
O10 0.02250 0.00376 0.02897
O11 0.24782 -0.13639 -0.00328
O12 0.05217 0.01573 0.01813
O13 0.06207 0.02533 -0.05506
O14 -0.09589 0.04999 -0.05354
O15 -0.19182 0.08389 0.10556
O16 -0.23536 0.05714 0.10609
O17 0.19741 -0.15413 -0.04919
O18 -0.01634 -0.02068 -0.00168
O19 -0.08264 -0.04647 -0.01463
O20 0.01801 0.00141 0.01899
O21 0.22907 -0.16541 -0.02817
O22 0.01822 -0.03156 -0.08548
O23 0.01718 0.01971 0.00086
O24 0.02768 0.01724 0.01847
Sb1 -0.09465 -0.10136 0.12635
Sb2 -0.21450 0.00651 0.00893
Sb3 -0.11412 0.10632 -0.03670
Sb4 -0.14575 -0.01146 0.04860
Sb5 0.22894 -0.00052 0.00842
Lu1 0.02764 -0.01210 -0.00008
Lu2 0.04616 -0.02345 0.00749
Lu3 -0.03788 0.01164 0.04025

strain yy +1%
stress 0.9483 2.8919 1.2407 -0.0848 -0.0839 -0.3929
ε∞ 3.784378 3.794529 3.863463 -0.040448 -0.065585 -0.124643
B1 0.01307 0.01775 0.00216
B2 -0.07471 0.10238 0.08391
B3 -0.02238 0.11048 0.05460
B4 0.06471 -0.02994 -0.00708
B5 0.09077 -0.08729 -0.04200
B6 -0.04248 0.02421 0.11698
B7 0.04891 -0.02977 0.00774
B8 0.03306 0.13944 0.01226
O1 -0.06567 0.24234 -0.13051
O2 0.04024 0.13220 -0.05634
O3 -0.03020 -0.13549 0.04288
O4 0.02688 0.05706 0.01925
O5 -0.00240 0.01404 0.02921
O6 -0.00462 0.13979 0.05858
O7 -0.12924 0.08476 -0.03744
O8 0.07571 -0.36054 0.05382
O9 0.12890 -0.38259 -0.04226
O10 0.02770 -0.05047 0.03732
O11 -0.07352 0.02998 -0.00597
O12 0.04883 -0.09666 0.11113
O13 -0.07274 0.19265 -0.10805
O14 0.00294 0.17997 -0.12269
O15 0.02183 -0.01503 0.02480
O16 -0.02471 -0.12382 0.02837
O17 -0.12630 0.08962 -0.03933
O18 -0.02234 -0.39649 0.00757
O19 0.05804 -0.01143 0.06270
O20 0.03610 -0.05734 0.03770
O21 -0.18043 0.13390 -0.06381
O22 -0.02822 0.11824 0.08390
O23 0.08686 -0.31611 -0.03235
O24 0.06530 -0.10962 0.12412
Sb1 -0.03574 0.20421 -0.03411
Sb2 0.07757 0.08900 -0.10008
Sb3 0.02070 -0.18860 -0.01098
Sb4 0.06848 0.09740 -0.10419
Sb5 -0.09869 0.15900 -0.00165
Lu1 0.01913 0.01449 -0.04388
Lu2 -0.01367 0.03843 -0.01324
Lu3 -0.00765 -0.02014 -0.00303

strain yy -1%
stress -0.9992 -3.0760 -1.3197 0.0762 0.0850 0.4173
ε∞ 3.793481 3.779936 3.872750 -0.033806 -0.063617 -0.124359
B1 -0.01414 -0.01642 -0.00821
B2 0.08618 -0.12026 -0.09135
B3 0.02912 -0.14279 -0.05400
B4 -0.06540 0.02531 0.01216
B5 -0.10074 0.08627 0.05039
B6 0.05242 -0.04830 -0.12396
B7 -0.05261 0.03019 -0.00654
B8 -0.03237 -0.17542 -0.02533
O1 0.06711 -0.25100 0.13678
O2 -0.04281 -0.13697 0.06177
O3 0.03916 0.14540 -0.05265
O4 -0.02773 -0.06275 -0.02521
O5 0.00497 -0.01571 -0.03046
O6 0.00190 -0.13778 -0.05886
O7 0.13504 -0.08572 0.04086
O8 -0.08688 0.39729 -0.05713
O9 -0.14385 0.40985 0.04359
O10 -0.03256 0.06474 -0.03279
O11 0.07672 -0.03302 0.00893
O12 -0.04869 0.10340 -0.11853
O13 0.07603 -0.20335 0.11448
O14 -0.00381 -0.18462 0.12747
O15 -0.02203 0.01198 -0.02591
O16 0.02653 0.13198 -0.03472
O17 0.13163 -0.09318 0.04149
O18 0.02330 0.43826 -0.00442
O19 -0.05950 0.01089 -0.06637
O20 -0.04013 0.07625 -0.03394
O21 0.19069 -0.13488 0.06717
O22 0.02407 -0.11904 -0.07767
O23 -0.10011 0.34855 0.03500
O24 -0.07037 0.11146 -0.13094
Sb1 0.04106 -0.22106 0.03196
Sb2 -0.08644 -0.09516 0.10684
Sb3 -0.01857 0.19616 0.01304
Sb4 -0.07195 -0.10522 0.10954
Sb5 0.10873 -0.17123 -0.00100
Lu1 -0.01780 -0.01860 0.04713
Lu2 0.01727 -0.04112 0.01064
Lu3 0.00655 0.02562 0.00078

strain zz +1%
stress 1.0801 1.2424 3.3529 -0.2723 -0.3637 -0.1541
ε∞ 3.786340 3.784034 3.883522 -0.036463 -0.065688 -0.124637
B1 -0.10215 0.07969 -0.02469
B2 -0.00452 -0.10451 -0.02964
B3 0.05128 -0.13133 0.05358
B4 -0.05534 0.04385 -0.02309
B5 -0.06932 0.05837 -0.03513
B6 0.00263 -0.12824 -0.05188
B7 -0.08468 0.08762 0.01655
B8 0.04490 -0.11437 -0.03267
O1 -0.04443 0.14624 -0.24054
O2 0.10742 0.08291 -0.17777
O3 0.10788 0.01040 -0.11734
O4 0.17999 0.03017 -0.19547
O5 -0.01071 -0.09324 0.37541
O6 -0.10052 0.05199 0.26870
O7 -0.01037 -0.00511 0.04337
O8 -0.01937 -0.00999 0.11367
O9 0.00914 -0.07089 -0.05003
O10 -0.02734 0.04162 0.34847
O11 -0.00077 0.00219 0.12476
O12 -0.03441 -0.13788 0.13811
O13 -0.04521 0.11801 -0.24687
O14 0.08965 0.14135 -0.28687
O15 0.15993 -0.01847 -0.23208
O16 0.09332 0.01971 -0.08021
O17 0.01596 0.00450 0.10740
O18 -0.04172 -0.01278 0.07283
O19 -0.04615 -0.13017 0.28192
O20 -0.04258 0.03357 0.40832
O21 -0.03368 0.01881 -0.02880
O22 -0.14960 0.09018 0.23112
O23 0.00466 -0.01506 0.03252
O24 -0.04128 -0.15647 0.18001
Sb1 -0.03115 0.06668 -0.20326
Sb2 0.09948 0.00868 -0.14572
Sb3 0.01655 -0.10424 -0.10450
Sb4 0.08353 0.00522 -0.20920
Sb5 -0.09409 0.04890 -0.17674
Lu1 0.05243 -0.00405 -0.02440
Lu2 -0.00562 0.03557 -0.01191
Lu3 -0.02375 0.01060 -0.06795

strain zz -1%
stress -1.1422 -1.3181 -3.5678 0.2831 0.3734 0.1667
ε∞ 3.791564 3.789998 3.853241 -0.037900 -0.063361 -0.124463
B1 0.11561 -0.09244 0.03656
B2 0.00163 0.12307 0.05412
B3 -0.05945 0.14666 -0.04543
B4 0.06185 -0.05486 0.03144
B5 0.07235 -0.07142 0.04493
B6 -0.00550 0.13673 0.08533
B7 0.09298 -0.10157 -0.00484
B8 -0.04771 0.12584 0.02975
O1 0.04389 -0.15321 0.24990
O2 -0.11531 -0.08786 0.18844
O3 -0.11145 -0.01027 0.12228
O4 -0.19199 -0.03154 0.20438
O5 0.01258 0.10348 -0.40883
O6 0.11352 -0.05954 -0.29341
O7 0.00815 0.00902 -0.04720
O8 0.02178 0.00369 -0.12530
O9 -0.00351 0.06618 0.04882
O10 0.03073 -0.04852 -0.38399
O11 -0.00647 0.00148 -0.14068
O12 0.03853 0.15167 -0.14823
O13 0.04675 -0.12871 0.26004
O14 -0.09754 -0.15044 0.30276
O15 -0.17080 0.02252 0.24916
O16 -0.10131 -0.02103 0.08391
O17 -0.02402 -0.00053 -0.12366
O18 0.04357 0.00810 -0.07841
O19 0.04860 0.14348 -0.30400
O20 0.04916 -0.03529 -0.44949
O21 0.03294 -0.01279 0.02664
O22 0.16235 -0.09947 -0.24176
O23 -0.00110 0.01083 -0.04009
O24 0.04113 0.16689 -0.19059
Sb1 0.03626 -0.07535 0.21945
Sb2 -0.10973 -0.00267 0.15232
Sb3 -0.01681 0.11439 0.11991
Sb4 -0.08758 0.00005 0.22023
Sb5 0.10496 -0.05163 0.19461
Lu1 -0.05642 0.00358 0.02320
Lu2 0.00540 -0.03994 0.00687
Lu3 0.02199 -0.00859 0.07087

strain yz +2%
stress -0.4904 -0.2296 -0.6389 2.7200 -0.4573 -0.2782
ε∞ 3.787935 3.772347 3.861749 -0.026925 -0.064720 -0.125552
B1 -0.08681 0.00226 0.22019
B2 -0.02046 0.29169 -0.31611
B3 0.03475 0.20813 -0.34661
B4 -0.02595 -0.09833 0.14263
B5 0.01645 -0.17226 0.17358
B6 -0.03034 0.37720 -0.32625
B7 -0.13551 -0.04489 0.26845
B8 0.16600 0.13185 -0.32137
O1 0.12810 -0.37365 0.41839
O2 -0.16942 -0.25525 0.22057
O3 0.06559 0.04287 -0.02081
O4 0.10881 -0.00732 -0.00033
O5 -0.04177 0.05607 -0.22795
O6 -0.12426 0.10806 0.15619
O7 0.05321 -0.04303 0.01453
O8 0.00804 0.14767 -0.02033
O9 0.04539 -0.10320 -0.15501
O10 -0.05366 0.05197 0.08207
O11 0.03454 -0.00445 0.05232
O12 -0.02364 0.25722 -0.30536
O13 0.13813 -0.31128 0.35652
O14 -0.06998 -0.35992 0.35478
O15 0.11797 -0.00354 -0.09756
O16 0.03099 0.03231 -0.00576
O17 0.04468 -0.05481 0.06262
O18 0.04536 0.03279 -0.02173
O19 -0.05765 0.16640 -0.30441
O20 -0.04703 0.06233 0.01536
O21 0.04726 -0.07658 0.08551
O22 -0.13737 0.17316 0.19776
O23 0.04327 -0.05357 -0.07049
O24 -0.04685 0.29013 -0.35456
Sb1 -0.01985 0.01658 0.18011
Sb2 -0.06188 -0.19297 -0.04888
Sb3 0.00971 -0.03839 -0.22916
Sb4 -0.04604 -0.21450 -0.06515
Sb5 0.04613 0.08966 0.11106
Lu1 -0.03464 -0.07223 -0.02057
Lu2 0.01477 -0.03960 0.11204
Lu3 0.03396 -0.01855 0.03369

strain yz -2%
stress 0.4275 0.0931 0.4719 -2.7160 0.4649 0.3018
ε∞ 3.790318 3.802542 3.875792 -0.047488 -0.064502 -0.123702
B1 0.09223 -0.00548 -0.21974
B2 0.01503 -0.26064 0.30183
B3 -0.03620 -0.18980 0.32820
B4 0.02863 0.07819 -0.11650
B5 -0.01833 0.15208 -0.14266
B6 0.02812 -0.35444 0.30639
B7 0.13703 0.03337 -0.25101
B8 -0.16261 -0.12015 0.30712
O1 -0.12006 0.34631 -0.39468
O2 0.15670 0.24325 -0.20427
O3 -0.05547 -0.02776 0.01004
O4 -0.11106 -0.00069 -0.00907
O5 0.04085 -0.05428 0.21625
O6 0.12810 -0.11935 -0.16680
O7 -0.05148 0.04413 -0.01773
O8 -0.00801 -0.14191 0.00418
O9 -0.04677 0.10465 0.14994
O10 0.05448 -0.05745 -0.09150
O11 -0.03276 0.00349 -0.05561
O12 0.02191 -0.23263 0.27661
O13 -0.12763 0.28442 -0.33261
O14 0.06309 0.33825 -0.32887
O15 -0.11898 0.00382 0.09384
O16 -0.02746 -0.01887 -0.00306
O17 -0.04246 0.05401 -0.06658
O18 -0.04084 -0.02730 0.01032
O19 0.05149 -0.15734 0.28015
O20 0.04950 -0.06472 -0.02468
O21 -0.04116 0.08420 -0.08246
O22 0.14419 -0.18142 -0.20223
O23 -0.04598 0.05637 0.05853
O24 0.04007 -0.26670 0.32654
Sb1 0.02581 -0.02677 -0.17084
Sb2 0.04069 0.18650 0.07054
Sb3 -0.01369 0.05287 0.25151
Sb4 0.03167 0.20471 0.09014
Sb5 -0.03503 -0.09248 -0.10266
Lu1 0.03582 0.08115 0.03308
Lu2 -0.00797 0.03469 -0.10490
Lu3 -0.04144 0.01370 -0.02671

strain xz +2%
stress -0.5064 -0.1987 -0.8013 -0.4496 2.2844 -0.5229
ε∞ 3.784973 3.780836 3.860859 -0.037265 -0.054139 -0.119364
B1 0.28037 -0.10599 -0.28700
B2 -0.02224 0.00320 0.03867
B3 -0.08710 0.00180 0.16407
B4 0.26625 -0.03269 -0.17861
B5 0.24286 -0.03057 -0.20454
B6 -0.02440 0.00486 0.03417
B7 0.30694 -0.14543 -0.20244
B8 -0.05734 0.12430 0.07227
O1 0.08500 0.10904 -0.14955
O2 -0.01289 -0.07841 0.17008
O3 -0.31391 0.02724 0.28066
O4 -0.37810 0.10482 0.43839
O5 0.02096 -0.03734 -0.05187
O6 0.09559 -0.11737 -0.22897
O7 0.01659 0.07211 -0.03254
O8 0.00072 0.02722 0.00165
O9 -0.00034 0.05347 0.03876
O10 -0.00773 -0.07576 -0.11434
O11 0.04599 0.01964 -0.03843
O12 -0.04146 0.00564 -0.08386
O13 0.05653 0.09807 -0.11556
O14 0.02900 -0.03349 0.17784
O15 -0.29048 0.12702 0.41111
O16 -0.30784 -0.02810 0.24535
O17 0.09195 0.03003 0.01069
O18 0.02521 0.04259 -0.05575
O19 -0.00586 -0.07039 -0.03085
O20 -0.01488 -0.06701 -0.12784
O21 0.02863 0.05692 -0.07349
O22 0.20280 -0.12783 -0.31782
O23 0.00846 0.04193 0.02364
O24 -0.03928 -0.00860 -0.04868
Sb1 -0.26287 -0.01250 -0.04300
Sb2 -0.00164 -0.00999 0.26899
Sb3 0.14353 0.01893 0.03518
Sb4 -0.04583 -0.01229 0.14931
Sb5 -0.01310 0.07385 -0.23064
Lu1 -0.01358 -0.09798 0.15951
Lu2 -0.01499 -0.02889 -0.00146
Lu3 0.00850 0.07795 -0.10306

strain xz -2%
stress 0.3894 0.1389 0.6729 0.4725 -2.2759 0.5361
ε∞ 3.793586 3.793672 3.876459 -0.037319 -0.075077 -0.129715
B1 -0.25657 0.09818 0.25125
B2 0.02765 0.00072 -0.03575
B3 0.08084 -0.00223 -0.14548
B4 -0.23719 0.03035 0.16378
B5 -0.21755 0.02430 0.18656
B6 0.02963 -0.01010 -0.02820
B7 -0.27791 0.13888 0.17254
B8 0.05400 -0.11047 -0.07187
O1 -0.07922 -0.10052 0.13485
O2 0.02478 0.07727 -0.16149
O3 0.28771 -0.02161 -0.26033
O4 0.34598 -0.09502 -0.41150
O5 -0.01766 0.03435 0.05140
O6 -0.09543 0.10788 0.21087
O7 -0.01995 -0.06889 0.02518
O8 -0.00175 -0.02537 -0.00270
O9 0.00597 -0.05514 -0.03370
O10 0.01101 0.07516 0.11749
O11 -0.04642 -0.02264 0.02718
O12 0.05264 -0.00288 0.08834
O13 -0.05517 -0.09602 0.10740
O14 -0.03544 0.04232 -0.18467
O15 0.26518 -0.11205 -0.38061
O16 0.27555 0.02720 -0.22761
O17 -0.09523 -0.03127 -0.02577
O18 -0.02995 -0.04190 0.05925
O19 -0.00154 0.06952 0.02925
O20 0.02029 0.06856 0.12900
O21 -0.03102 -0.05305 0.06775
O22 -0.19600 0.11546 0.29751
O23 -0.00648 -0.03926 -0.02066
O24 0.03899 0.00798 0.05365
Sb1 0.24701 -0.00384 0.06638
Sb2 -0.01299 0.01694 -0.26345
Sb3 -0.14354 -0.01031 -0.03520
Sb4 0.04373 0.01284 -0.14411
Sb5 0.02292 -0.07575 0.24473
Lu1 0.00202 0.09231 -0.15512
Lu2 0.01479 0.02099 0.00210
Lu3 0.00630 -0.08286 0.10179

strain xy +2%
stress -0.7084 -0.8517 -0.3512 -0.2789 -0.5296 1.9090
ε∞ 3.779472 3.776363 3.859475 -0.038802 -0.058913 -0.110969
B1 -0.13270 0.08461 -0.02635
B2 0.07197 -0.15109 0.03687
B3 0.02957 -0.11721 -0.00093
B4 -0.32226 0.15649 -0.00397
B5 -0.25542 0.20420 0.03285
B6 0.04433 -0.09899 0.06390
B7 -0.15413 0.16458 -0.11132
B8 -0.10515 -0.01089 0.13580
O1 -0.02114 -0.14866 0.06289
O2 -0.03055 0.10839 -0.08693
O3 -0.18270 -0.02758 0.05219
O4 -0.16133 0.07117 0.10252
O5 0.06652 -0.04508 -0.06778
O6 0.08648 -0.00391 -0.11593
O7 0.47454 -0.30450 0.08806
O8 -0.04286 0.22432 0.03474
O9 -0.13020 0.28772 0.03965
O10 -0.00108 0.01015 -0.06435
O11 0.32496 -0.18852 0.05193
O12 -0.02363 0.07248 -0.01445
O13 -0.00139 -0.15133 0.06827
O14 -0.07034 0.06482 -0.04932
O15 -0.16600 0.05083 0.10174
O16 -0.12144 -0.04153 -0.00254
O17 0.40285 -0.29507 0.06623
O18 0.00395 0.02138 0.07198
O19 0.09031 0.10324 -0.08563
O20 -0.01458 0.01293 -0.08765
O21 0.40620 -0.40402 0.05659
O22 0.07374 -0.07755 -0.14634
O23 -0.08173 0.20789 0.03643
O24 -0.01724 0.10412 -0.04588
Sb1 0.17590 -0.07854 -0.08508
Sb2 0.02846 0.17982 -0.07795
Sb3 -0.19845 0.03191 0.01676
Sb4 0.04033 0.15260 -0.03041
Sb5 -0.01415 -0.22217 0.04337
Lu1 -0.04026 0.07710 -0.10236
Lu2 -0.02692 0.02474 -0.02224
Lu3 -0.00444 -0.04883 0.06466

strain xy -2%
stress 0.6094 0.7679 0.2898 0.3010 0.5295 -1.8898
ε∞ 3.799014 3.798492 3.877343 -0.035533 -0.070216 -0.138200
B1 0.11254 -0.07394 0.01623
B2 -0.06615 0.13883 -0.03602
B3 -0.03462 0.10916 0.00889
B4 0.29032 -0.14125 -0.00286
B5 0.22084 -0.17856 -0.03693
B6 -0.03936 0.08176 -0.05637
B7 0.12763 -0.14544 0.10628
B8 0.10435 0.01540 -0.14332
O1 0.01982 0.15014 -0.06984
O2 0.03525 -0.11115 0.08826
O3 0.18615 0.04007 -0.05800
O4 0.15772 -0.06927 -0.10354
O5 -0.05356 0.03588 0.06959
O6 -0.09234 -0.01024 0.11313
O7 -0.43860 0.28422 -0.08150
O8 0.04267 -0.21658 -0.03254
O9 0.13254 -0.27018 -0.03820
O10 0.00264 -0.01107 0.06625
O11 -0.29374 0.17505 -0.04608
O12 0.02940 -0.07027 0.01250
O13 0.00075 0.14879 -0.07136
O14 0.06558 -0.05862 0.04217
O15 0.16366 -0.04513 -0.09940
O16 0.12195 0.05068 -0.00337
O17 -0.36775 0.27427 -0.06035
O18 -0.00862 -0.02139 -0.07207
O19 -0.09774 -0.10922 0.08744
O20 0.01862 -0.01083 0.08674
O21 -0.36665 0.37670 -0.05317
O22 -0.07647 0.06733 0.14527
O23 0.08430 -0.19113 -0.03325
O24 0.01623 -0.10596 0.04797
Sb1 -0.18069 0.06564 0.08832
Sb2 -0.03754 -0.18552 0.08457
Sb3 0.18886 -0.01419 -0.02163
Sb4 -0.04091 -0.15930 0.03670
Sb5 0.02452 0.21950 -0.04722
Lu1 0.02837 -0.06827 0.10486
Lu2 0.01707 -0.01854 0.02441
Lu3 0.00295 0.05264 -0.06252
```

For the strain xx, ε∞ xx has the slope (3.794241 − 3.783895)/0.02 = 0.5173. The slope of the inverse is −ε∞⁻¹ (slope) ε∞⁻¹. Here and for the indices, ε∞ is the unstrained one of the permittivity's run, from a mesh of 3×3×3, whose xx, yy, zz, yz, xz and xy are 3.7896, 3.7873, 3.8684, -0.0370, -0.0642, -0.1240. With the light's pairs xx, yy, zz, yz, xz and xy as rows and the strains as columns, and averaged over the symmetry, p with the atoms held is:

```
-0.036   0.032   0.019   0.004   0.013   0.030
 0.039  -0.050   0.021   0.052   0.021   0.036
 0.050   0.032  -0.101   0.023   0.025   0.029
-0.006   0.023  -0.005  -0.034  -0.001   0.005
-0.003   0.009   0.006   0.000  -0.035  -0.019
 0.009   0.001   0.002   0.004  -0.017  -0.045
```

The strain's forces shift the atoms by the inverse of the force constants times those forces, and the Raman tensors turn the shifts into a further change of ε∞, 4π/V times their product. That adds:

```
 0.325   0.198   0.185  -0.069  -0.011  -0.014
 0.208   0.283   0.164  -0.001  -0.056  -0.010
 0.148   0.148   0.198   0.018  -0.006  -0.039
-0.013  -0.003   0.026   0.027   0.001  -0.022
 0.017  -0.020  -0.011  -0.008   0.025  -0.020
 0.027   0.035   0.027  -0.018  -0.018   0.040
```

So the whole tensor is:

```
 0.289   0.230   0.203  -0.065   0.002   0.017
 0.247   0.232   0.185   0.051  -0.035   0.025
 0.198   0.180   0.097   0.041   0.019  -0.009
-0.019   0.020   0.021  -0.008  -0.001  -0.017
 0.014  -0.012  -0.005  -0.008  -0.011  -0.039
 0.037   0.036   0.029  -0.014  -0.035  -0.005
```

The strain zz was repeated from a mesh of 4×4×4, which returned these values of ε∞ for its two senses:

```
3.787555 3.784787 3.884139 -0.036174 -0.065445 -0.124357
3.792757 3.790745 3.853876 -0.037608 -0.063117 -0.124181
```

Its largest entry is p₁₁ = 0.289. The tests of the frequencies move the ions' part by up to 0.0001, and the Raman tensors' error by up to 0.0032. That repeat moves its column by up to 0.0001. In quadrature, and rounded up, that is ±0.004. The cutoff and the size of the strains weren't tested.

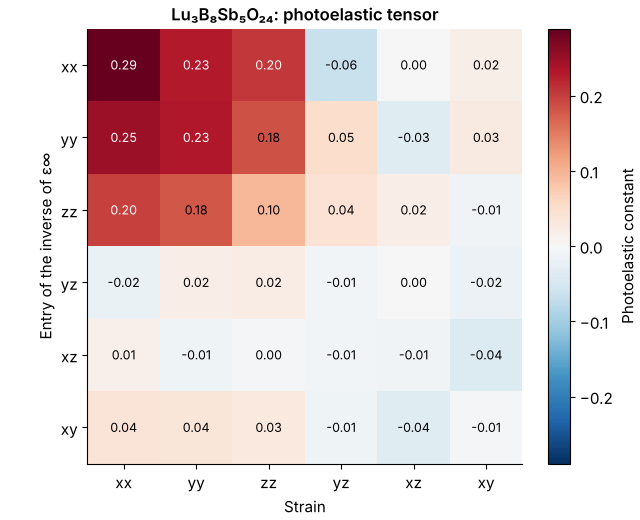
The photoelastic constants of polymorph S11 of Lu3B8Sb5O24, with the atoms free: the change of each entry of the inverse of ε∞ for each strain.

The same stresses and forces give the elastic constants in GPa, with the atoms free:

```
 93.9   30.3   53.5  -16.6    6.8    4.9
 30.3  102.9   66.4   22.7    5.9  -12.5
 53.5   66.4  131.1    1.2   -0.8   -2.4
-16.6   22.7    1.2   70.0  -14.9   -5.9
  6.8    5.9   -0.8  -14.9   49.9  -16.5
  4.9  -12.5   -2.4   -5.9  -16.5   40.8
```

Their inverse gives the strains for a pressure of 1 GPa as -0.7832, -0.7304, -0.0737, 0.0944, 0.2086, -0.0349%. Through p, ε∞ then changes by 0.05918, 0.05399 and 0.04274 along x, y and z, and over 2n that is 0.01520, 0.01387 and 0.01087 in the index for each GPa.

Sound bends light in proportion to n⁶p²/ρv³. The density ρ is 5607 kg/m³, and the speed v of a compression along each axis, taken as √(C/ρ) with that axis's own constant, is 4093, 4284 and 4836 m/s. With the light's polarisation as rows and the sound's direction as columns, the figures in 10⁻¹⁵ s³/kg are:

```
11.83   6.55   3.55
 8.65   6.64   2.93
 5.89   4.26   0.85
```

That leaves out the coupling to shear waves along an axis of low symmetry.

The error bars are numerical, and rounded up. They leave out the functional's own error, which is usually the larger, and all effects of temperature.

These are this log's own runs. The modes and the unstrained crystal's tensors are from those of the earlier logs, whose wall times name their builds.

```
Our DFT code, r²SCAN+rVV10, the stress and forces of a strained cell: 40 atoms (P1 at rest), 4×4×4 k-points, 500 eV, 16 s (median of 12 runs) on one NVIDIA H100 GPU
Our DFT code, r²SCAN, ε∞ of a strained cell: 40 atoms (P1 at rest), 3×3×3 k-points, 500 eV, 55 s (median of 12 runs) on one NVIDIA H100 GPU; the unmoved cell's ε∞ took 4 s, but in a newer build
Our DFT code, r²SCAN, ε∞ of a strained cell, from a finer mesh: 40 atoms (P1 at rest), 4×4×4 k-points, 500 eV, 132 s (median of 2 runs) on one NVIDIA H100 GPU
```
